# Photoelasticity: BeCr2Pt2F12, polymorph S10

The nominal charges in BeCr2Pt2F12 are Be +2, Cr +3, Pt +2 and F -1.

The modes are from r²SCAN+rVV10 with a Hubbard U of 3.2 eV on Cr and 3.31 eV on Pt, and the response to a field from HSE06, in our DFT code. The log of the vibrations tells of the spins and the U.

A strain changes the refractive indices. The photoelastic tensor p is the slope of the inverse of ε∞ against the strain.

The relaxed cell was strained in each of the six ways, in both senses, with the atoms held at their fractional places. The stress in GPa, positive in tension, and the forces in eV/Å are from r²SCAN+rVV10 with a Hubbard U of 3.2 eV on Cr and 3.31 eV on Pt on a mesh of 8×7×2 k-points. ε∞ is from HSE06 on a mesh of 5×4×1. Shears are engineering strains, and tensors are listed as xx, yy, zz, yz, xz and xy. Our DFT code returned:

```
strain xx +1%
stress 2.1188 1.1278 1.0907 -0.0076 0.1774 0.0647
ε∞ 3.883640 3.178106 2.965949 -0.020923 -0.027519 0.017353
Be1 -0.09738 0.07969 0.00797
Be2 -0.09749 -0.06659 0.00575
F1 -0.00870 0.03238 -0.05552
F2 -0.00068 -0.03749 -0.04166
F3 -0.01013 0.03770 -0.04825
F4 0.00412 -0.02961 -0.05550
F5 0.00832 0.04163 0.04377
F6 -0.00164 -0.02818 0.05125
F7 0.00246 -0.03548 0.04419
F8 0.00577 0.03152 0.05689
F9 -0.00053 0.05505 0.00515
F10 0.04011 -0.05651 0.01202
F11 -0.06968 -0.07713 -0.10997
F12 -0.05558 0.07509 -0.00807
F13 0.05265 0.07257 0.00749
F14 0.07120 -0.07639 0.11109
F15 0.03531 0.02278 -0.04359
F16 -0.01557 0.07794 0.01458
F17 0.09244 0.03478 0.08881
F18 0.14784 -0.02360 0.00907
F19 -0.08779 -0.02502 -0.04002
F20 -0.05146 -0.07855 -0.03774
F21 -0.00370 0.05535 -0.00239
F22 -0.03969 -0.05634 -0.01394
F23 -0.06808 -0.03971 0.02344
F24 0.16247 0.01507 -0.00986
Cr1 -0.02179 0.01601 0.00061
Cr2 0.01947 0.01594 0.00105
Cr3 0.00181 0.00139 0.00060
Cr4 -0.00314 -0.00288 -0.01536
Pt1 -0.00128 -0.08185 -0.00022
Pt2 -0.01593 -0.00307 -0.00018
Pt3 0.01172 0.02665 0.01401
Pt4 -0.00546 0.02684 -0.01534

strain xx -1%
stress -2.2190 -1.2025 -1.1677 0.0055 -0.1951 -0.0680
ε∞ 3.796982 3.169621 2.979722 -0.020692 -0.023024 0.016387
Be1 0.11416 -0.08585 -0.00883
Be2 0.11525 0.07195 -0.00498
F1 0.00913 -0.03442 0.05827
F2 0.00102 0.03969 0.04348
F3 0.01054 -0.04012 0.05009
F4 -0.00453 0.03154 0.05795
F5 -0.00863 -0.04397 -0.04552
F6 0.00165 0.02950 -0.05420
F7 -0.00276 0.03726 -0.04612
F8 -0.00605 -0.03331 -0.05963
F9 0.00044 -0.05743 -0.00641
F10 -0.04174 0.05939 -0.01500
F11 0.07689 0.08055 0.11952
F12 0.05619 -0.07803 0.00686
F13 -0.05367 -0.07650 -0.00601
F14 -0.07830 0.07977 -0.12051
F15 -0.03610 -0.02404 0.04566
F16 0.01668 -0.08031 -0.01672
F17 -0.09791 -0.03827 -0.09735
F18 -0.16570 0.02230 -0.00966
F19 0.08898 0.02644 0.04204
F20 0.05594 0.08267 0.04318
F21 0.00344 -0.05742 0.00363
F22 0.04085 0.05929 0.01659
F23 0.06810 0.04072 -0.02343
F24 -0.18015 -0.01297 0.01060
Cr1 0.02384 -0.01723 -0.00041
Cr2 -0.02078 -0.01703 -0.00084
Cr3 -0.00258 -0.00038 -0.00054
Cr4 0.00321 0.00319 0.01635
Pt1 0.00106 0.09237 -0.00010
Pt2 0.01687 0.00326 0.00048
Pt3 -0.01194 -0.03131 -0.01185
Pt4 0.00659 -0.03133 0.01354

strain yy +1%
stress 1.1207 2.2482 0.7686 -0.0633 -0.1237 0.0524
ε∞ 3.838042 3.188098 2.966412 -0.021179 -0.027435 0.017357
Be1 0.04381 0.04285 0.00446
Be2 0.04817 -0.05400 0.00641
F1 -0.04507 0.08566 -0.03438
F2 0.04316 -0.08985 -0.03623
F3 -0.04277 0.07917 -0.03632
F4 0.03712 -0.08053 -0.03821
F5 0.04941 0.08697 0.03529
F6 -0.03558 -0.08328 0.03775
F7 -0.04132 -0.08837 0.03836
F8 0.04310 0.08361 0.03464
F9 -0.01487 0.05820 0.00876
F10 0.02988 -0.05666 0.02181
F11 0.08516 -0.14854 -0.01707
F12 -0.12966 0.19777 -0.05934
F13 0.12878 0.20012 0.05953
F14 -0.08546 -0.15081 0.01760
F15 0.01893 -0.01649 0.01352
F16 0.01657 0.10777 -0.02651
F17 0.00164 -0.05438 -0.04957
F18 -0.02817 -0.14428 0.01229
F19 -0.03509 0.01602 0.01129
F20 0.01134 -0.04910 0.02910
F21 0.01190 0.05822 -0.00657
F22 -0.03134 -0.05712 -0.02290
F23 -0.05810 -0.01022 0.01227
F24 -0.03344 0.15476 -0.00528
Cr1 -0.01384 0.00960 0.04426
Cr2 0.01363 0.00546 -0.04739
Cr3 -0.00172 0.00117 0.03812
Cr4 0.00198 0.00659 -0.03680
Pt1 -0.00032 0.01647 -0.00094
Pt2 0.00873 0.00749 -0.00721
Pt3 0.10850 -0.06587 0.00961
Pt4 -0.10503 -0.06843 -0.01022

strain yy -1%
stress -1.2104 -2.3824 -0.8134 0.0664 0.1336 -0.0550
ε∞ 3.841394 3.160268 2.979162 -0.020418 -0.023072 0.016397
Be1 -0.05104 -0.05202 -0.00391
Be2 -0.05439 0.06215 -0.00714
F1 0.05221 -0.09426 0.03437
F2 -0.05032 0.09866 0.03700
F3 0.04999 -0.08762 0.03667
F4 -0.04426 0.08941 0.03836
F5 -0.05678 -0.09512 -0.03578
F6 0.04224 0.09182 -0.03846
F7 0.04840 0.09689 -0.03924
F8 -0.05003 -0.09182 -0.03468
F9 0.01486 -0.05754 -0.00936
F10 -0.03107 0.05680 -0.02410
F11 -0.09415 0.15709 0.01721
F12 0.14220 -0.21244 0.06424
F13 -0.14205 -0.21664 -0.06412
F14 0.09485 0.15972 -0.01756
F15 -0.01961 0.01730 -0.01422
F16 -0.01829 -0.10949 0.02827
F17 -0.00150 0.05600 0.05242
F18 0.03522 0.15588 -0.01294
F19 0.03537 -0.01716 -0.01244
F20 -0.01217 0.04907 -0.03107
F21 -0.01227 -0.05728 0.00725
F22 0.03221 0.05737 0.02489
F23 0.06027 0.01042 -0.01312
F24 0.04059 -0.16576 0.00548
Cr1 0.01483 -0.01040 -0.04505
Cr2 -0.01429 -0.00575 0.04846
Cr3 0.00234 -0.00128 -0.03828
Cr4 -0.00207 -0.00657 0.03831
Pt1 0.00013 -0.02125 0.00061
Pt2 -0.00893 -0.00733 0.00726
Pt3 -0.11708 0.07400 -0.00886
Pt4 0.11459 0.07714 0.00964

strain zz +1%
stress 1.0862 0.7647 2.3514 -0.0555 0.1889 0.0952
ε∞ 3.837756 3.161530 2.984287 -0.021554 -0.019941 0.017376
Be1 0.03824 -0.11892 -0.00249
Be2 0.05341 0.10975 -0.00379
F1 0.04099 -0.02593 -0.09378
F2 -0.04470 0.02218 -0.09431
F3 0.04506 -0.02387 -0.10138
F4 -0.04283 0.02188 -0.07632
F5 -0.04244 -0.02463 0.12258
F6 0.04538 0.02204 0.07527
F7 0.04432 0.02262 0.09269
F8 -0.04181 -0.02629 0.09638
F9 -0.00261 0.07993 -0.05533
F10 -0.00070 -0.07764 -0.02847
F11 -0.08396 -0.02700 -0.10501
F12 0.02407 -0.03070 -0.03203
F13 -0.02504 -0.03284 0.03269
F14 0.08399 -0.02634 0.10455
F15 0.03394 -0.01385 0.02174
F16 -0.00634 0.12410 0.02256
F17 0.07508 -0.04788 -0.04240
F18 0.00913 -0.00513 -0.00998
F19 -0.08406 0.01927 0.02316
F20 -0.02516 -0.07341 0.02417
F21 0.00040 0.08095 0.05471
F22 0.00124 -0.07713 0.03240
F23 -0.09470 -0.01439 -0.04488
F24 0.00903 0.01063 -0.01594
Cr1 -0.01000 0.01007 -0.07107
Cr2 0.01034 0.01068 0.06997
Cr3 0.00701 0.00772 -0.07123
Cr4 -0.00429 0.00445 0.07929
Pt1 -0.00018 0.02668 -0.00009
Pt2 -0.01471 0.00744 -0.00271
Pt3 -0.05877 0.03353 -0.01482
Pt4 0.06067 0.03205 0.01395

strain zz -1%
stress -1.1725 -0.8176 -2.4944 0.0580 -0.2077 -0.1032
ε∞ 3.841878 3.186254 2.961820 -0.020048 -0.030525 0.016371
Be1 -0.04332 0.12873 0.00343
Be2 -0.05794 -0.11994 0.00500
F1 -0.04460 0.02878 0.09777
F2 0.04838 -0.02489 0.09839
F3 -0.04913 0.02707 0.10588
F4 0.04597 -0.02448 0.07877
F5 0.04648 0.02806 -0.12978
F6 -0.04929 -0.02440 -0.07791
F7 -0.04803 -0.02576 -0.09668
F8 0.04573 0.02960 -0.10079
F9 -0.00065 -0.08582 0.06275
F10 0.00384 0.08356 0.03416
F11 0.08867 0.02831 0.10812
F12 -0.02539 0.03234 0.03201
F13 0.02589 0.03344 -0.03241
F14 -0.08842 0.02773 -0.10738
F15 -0.03613 0.01474 -0.02481
F16 0.00746 -0.13189 -0.02513
F17 -0.07896 0.05153 0.04773
F18 -0.00825 0.00497 0.01139
F19 0.09007 -0.02103 -0.02686
F20 0.02580 0.07834 -0.02676
F21 0.00225 -0.08666 -0.06149
F22 -0.00498 0.08306 -0.03911
F23 0.10118 0.01451 0.05051
F24 -0.00858 -0.01029 0.01705
Cr1 0.00877 -0.00921 0.07430
Cr2 -0.00887 -0.00980 -0.07283
Cr3 -0.00724 -0.00815 0.07347
Cr4 0.00454 -0.00470 -0.08166
Pt1 -0.00006 -0.02774 -0.00029
Pt2 0.01562 -0.00788 0.00208
Pt3 0.06624 -0.03684 0.02531
Pt4 -0.06703 -0.03529 -0.02409

strain yz +2%
stress -0.0530 -0.1688 -0.1643 1.6234 0.2091 -0.2465
ε∞ 3.841499 3.174619 2.972757 -0.001719 -0.025196 0.021949
Be1 -0.01983 0.00490 -0.23915
Be2 -0.01945 0.00913 0.21104
F1 0.04895 -0.05186 -0.05451
F2 0.06420 -0.06386 0.05644
F3 0.04690 -0.05641 -0.05198
F4 0.06081 -0.06330 0.05556
F5 0.05650 0.06060 -0.06364
F6 0.05812 0.06077 0.05148
F7 0.05371 0.06101 0.05447
F8 0.05244 0.05596 -0.06575
F9 -0.10510 -0.00329 0.12832
F10 -0.10636 0.06208 -0.13930
F11 -0.00782 -0.02754 -0.07251
F12 0.04678 -0.08985 -0.04523
F13 0.05228 0.10204 -0.05391
F14 -0.00576 0.02927 -0.07320
F15 -0.03898 0.02664 -0.02495
F16 -0.16341 -0.05507 0.24222
F17 0.03144 -0.10760 -0.09236
F18 0.00448 0.02169 -0.01614
F19 -0.10322 0.02600 0.04433
F20 -0.11482 0.07130 -0.13616
F21 -0.10761 0.00176 0.12869
F22 -0.10096 -0.05976 -0.13596
F23 0.16573 0.02484 -0.03025
F24 0.00922 -0.01527 0.02792
Cr1 0.01033 0.09995 0.01285
Cr2 -0.00275 -0.11277 0.01368
Cr3 0.01664 0.09339 0.01387
Cr4 0.05801 -0.05019 0.00020
Pt1 0.05671 -0.00740 -0.03356
Pt2 -0.03947 -0.04002 0.01747
Pt3 0.01631 -0.11089 0.13572
Pt4 0.02597 0.10372 0.13440

strain yz -2%
stress -0.0264 0.0909 0.0629 -1.6115 -0.1859 0.2363
ε∞ 3.840829 3.175942 2.974089 -0.039944 -0.025645 0.011813
Be1 0.01298 0.00724 0.24080
Be2 0.01148 -0.02199 -0.21267
F1 -0.05669 0.05725 0.06230
F2 -0.05702 0.06052 -0.05065
F3 -0.05417 0.06142 0.05880
F4 -0.05357 0.05868 -0.04917
F5 -0.04955 -0.05550 0.05637
F6 -0.06636 -0.06543 -0.05841
F7 -0.06066 -0.06453 -0.06030
F8 -0.04506 -0.05109 0.05809
F9 0.10646 -0.00160 -0.12736
F10 0.10113 -0.05741 0.13669
F11 0.00729 0.02835 0.07406
F12 -0.05401 0.10369 0.05074
F13 -0.04540 -0.08882 0.04812
F14 0.00661 -0.02848 0.07194
F15 0.03601 -0.02176 0.02123
F16 0.15657 0.03934 -0.23416
F17 -0.02940 0.11757 0.10408
F18 -0.00420 -0.01806 0.01540
F19 0.11315 -0.03145 -0.04931
F20 0.10998 -0.06753 0.12887
F21 0.10614 -0.00646 -0.12958
F22 0.10591 0.06445 0.13822
F23 -0.14855 -0.01877 0.02507
F24 -0.00831 0.01205 -0.02763
Cr1 -0.00756 -0.10123 -0.01188
Cr2 0.00070 0.11174 -0.01262
Cr3 -0.01466 -0.09644 -0.01087
Cr4 -0.05867 0.04875 -0.00391
Pt1 -0.05701 -0.00447 0.03339
Pt2 0.03801 0.03803 -0.01572
Pt3 -0.01972 0.10308 -0.13728
Pt4 -0.02185 -0.11115 -0.13251

strain xz +2%
stress 0.2913 -0.2998 0.3009 0.1979 2.3405 -0.0303
ε∞ 3.835301 3.168946 2.976578 -0.019921 0.008443 0.016738
Be1 0.01672 -0.02506 0.04993
Be2 -0.00090 -0.01321 0.14491
F1 -0.10824 0.04909 0.10060
F2 -0.06622 0.04182 -0.09244
F3 -0.09381 0.04771 0.11323
F4 -0.09154 0.04373 -0.08785
F5 0.08631 0.04512 -0.10399
F6 0.09499 0.04993 0.09745
F7 0.07412 0.04488 0.09752
F8 0.10682 0.04454 -0.09951
F9 0.01405 -0.13715 0.04337
F10 0.05422 -0.13021 -0.01942
F11 -0.21495 -0.00630 -0.15853
F12 -0.01647 0.06902 0.04192
F13 0.01462 0.06619 -0.04234
F14 0.21726 -0.00497 0.15953
F15 -0.07798 -0.02858 0.05568
F16 0.04455 -0.19874 -0.01148
F17 0.15114 0.01494 0.11416
F18 0.01333 0.00004 0.02298
F19 -0.06174 -0.09670 -0.15739
F20 -0.06957 -0.13249 -0.04746
F21 -0.01233 -0.13848 -0.03923
F22 -0.05164 -0.12937 0.03028
F23 0.02450 0.14893 -0.18315
F24 -0.02560 0.01339 0.02890
Cr1 0.01130 0.05867 -0.01624
Cr2 -0.00755 0.04979 -0.00004
Cr3 0.00365 0.05771 0.01837
Cr4 -0.04528 0.05897 -0.02174
Pt1 -0.00072 0.09648 -0.00327
Pt2 0.01971 0.01386 -0.02914
Pt3 -0.04322 0.01081 -0.00457
Pt4 0.04045 0.01563 -0.00095

strain xz -2%
stress -0.4549 0.2148 -0.4926 -0.1972 -2.3857 0.0163
ε∞ 3.848368 3.180243 2.970889 -0.021704 -0.059177 0.017018
Be1 -0.01924 0.02831 -0.05231
Be2 0.00072 0.00843 -0.14301
F1 0.09915 -0.04234 -0.09004
F2 0.07790 -0.04837 0.10432
F3 0.08449 -0.04188 -0.10208
F4 0.10125 -0.05038 0.09886
F5 -0.07650 -0.03919 0.09269
F6 -0.10499 -0.05718 -0.10831
F7 -0.08581 -0.05202 -0.10943
F8 -0.09716 -0.03741 0.08816
F9 -0.01209 0.12428 -0.04028
F10 -0.05725 0.14491 0.02334
F11 0.24696 0.00747 0.18209
F12 0.01337 -0.06598 -0.04053
F13 -0.01208 -0.06433 0.04110
F14 -0.24911 0.00617 -0.18295
F15 0.06995 0.02418 -0.04414
F16 -0.04116 0.18056 0.00677
F17 -0.17751 -0.02204 -0.13802
F18 -0.01530 -0.00327 -0.02265
F19 0.07287 0.10156 0.16887
F20 0.08698 0.14944 0.05788
F21 0.01018 0.12573 0.03649
F22 0.05398 0.14412 -0.03483
F23 -0.01673 -0.14321 0.17826
F24 0.02217 -0.00877 -0.02910
Cr1 -0.00704 -0.06185 0.02336
Cr2 0.00432 -0.05279 -0.00703
Cr3 -0.00696 -0.05680 -0.01123
Cr4 0.04728 -0.05809 0.01613
Pt1 0.00079 -0.08651 0.00276
Pt2 -0.01680 -0.01273 0.02903
Pt3 0.04680 -0.01781 0.00362
Pt4 -0.04341 -0.02222 0.00229

strain xy +2%
stress 0.0590 0.0058 0.1583 -0.2376 -0.0155 2.4434
ε∞ 3.841512 3.173495 2.972958 -0.021580 -0.024176 0.058619
Be1 0.15256 0.08507 -0.04229
Be2 -0.13874 0.14161 -0.03718
F1 0.06926 -0.11633 0.07979
F2 -0.07506 0.11569 0.08356
F3 0.07402 -0.11434 0.07770
F4 -0.05991 0.10355 0.08794
F5 0.07198 0.11083 0.07664
F6 -0.04588 -0.08607 0.08031
F7 -0.06313 -0.09540 0.07737
F8 0.05821 0.09787 0.07200
F9 0.11720 -0.01872 -0.12153
F10 -0.09788 0.06940 -0.10517
F11 -0.16137 0.21586 -0.00211
F12 0.18966 -0.28771 0.05941
F13 0.16834 0.25695 0.05373
F14 -0.13856 -0.19097 -0.00046
F15 0.03003 0.02390 -0.01249
F16 0.14686 0.03437 -0.15882
F17 0.07117 0.00178 0.04340
F18 -0.05577 -0.06207 0.00992
F19 -0.03311 -0.06173 -0.08014
F20 -0.14575 0.03043 -0.12036
F21 0.11485 0.00872 -0.11885
F22 -0.09248 -0.06781 -0.10017
F23 -0.06745 -0.11977 0.16318
F24 0.03945 -0.08485 0.01555
Cr1 0.03042 -0.02076 -0.04612
Cr2 0.02727 0.02126 -0.04591
Cr3 -0.00493 -0.01374 -0.04461
Cr4 -0.00860 -0.00249 -0.02522
Pt1 -0.20344 0.00836 0.12106
Pt2 -0.00478 0.01328 -0.02429
Pt3 0.01432 0.17887 -0.00847
Pt4 0.02124 -0.17505 -0.00726

strain xy -2%
stress -0.2061 -0.2090 -0.2384 0.2451 0.0315 -2.4452
ε∞ 3.841154 3.173563 2.972950 -0.018193 -0.025340 -0.026629
Be1 -0.15758 -0.09687 0.04178
Be2 0.13615 -0.13041 0.03734
F1 -0.05772 0.10014 -0.07427
F2 0.06406 -0.09919 -0.07904
F3 -0.06206 0.09786 -0.07312
F4 0.04900 -0.08784 -0.08366
F5 -0.08399 -0.12794 -0.08185
F6 0.05580 0.10122 -0.08577
F7 0.07374 0.11137 -0.08195
F8 -0.06974 -0.11394 -0.07697
F9 -0.11547 0.01365 0.11842
F10 0.09214 -0.06408 0.10017
F11 0.14020 -0.19002 0.00218
F12 -0.17188 0.25867 -0.05515
F13 -0.18593 -0.28692 -0.05747
F14 0.15969 0.21703 0.00044
F15 -0.03299 -0.02763 0.01564
F16 -0.14756 -0.04420 0.16349
F17 -0.06934 -0.00214 -0.04378
F18 0.05742 0.07434 -0.01062
F19 0.03841 0.06548 0.08318
F20 0.14356 -0.02700 0.11823
F21 -0.11661 -0.01340 0.12162
F22 0.09805 0.07344 0.10495
F23 0.07199 0.12768 -0.17050
F24 -0.03923 0.07334 -0.01466
Cr1 -0.02677 0.01878 0.03854
Cr2 -0.02992 -0.02266 0.05354
Cr3 0.00585 0.01348 0.03878
Cr4 0.00880 0.00211 0.03182
Pt1 0.20321 0.00947 -0.12149
Pt2 0.00410 -0.01408 0.02411
Pt3 -0.02201 -0.18175 0.01322
Pt4 -0.01336 0.17200 0.00299
```

For the strain xx, ε∞ xx has the slope (3.883640 − 3.796982)/0.02 = 4.3329. The slope of the inverse is −ε∞⁻¹ (slope) ε∞⁻¹. Here and for the indices, ε∞ is the unstrained one of the permittivity's run, from a mesh of 6×6×2, whose xx, yy, zz, yz, xz and xy are 3.8404, 3.1788, 2.9761, -0.0213, -0.0260, 0.0169. With the light's pairs xx, yy, zz, yz, xz and xy as rows and the strains as columns, and averaged over the symmetry, p with the atoms held is:

```
-0.294   0.012   0.013  -0.001   0.020   0.001
-0.042  -0.138   0.123   0.002   0.028   0.002
 0.078   0.072  -0.128   0.002  -0.019   0.000
 0.001   0.003   0.008  -0.101  -0.004   0.007
 0.018   0.020  -0.047  -0.001  -0.148  -0.004
-0.002  -0.003  -0.005  -0.021  -0.001  -0.175
```

The strain's forces shift the atoms by the inverse of the force constants times those forces, and the Raman tensors turn the shifts into a further change of ε∞, 4π/V times their product. That adds:

```
 0.128   0.153   0.105   0.019  -0.019  -0.006
 0.205   0.227   0.077   0.009  -0.029  -0.002
 0.134   0.145   0.158   0.028   0.001  -0.007
 0.006   0.011   0.012   0.023  -0.011  -0.030
-0.003  -0.022   0.034  -0.004   0.062   0.003
 0.005   0.003   0.014   0.003  -0.003   0.075
```

So the whole tensor is:

```
-0.165   0.165   0.119   0.018   0.001  -0.005
 0.163   0.089   0.199   0.011  -0.001   0.000
 0.212   0.217   0.031   0.031  -0.017  -0.007
 0.008   0.015   0.020  -0.079  -0.014  -0.022
 0.015  -0.002  -0.014  -0.005  -0.086  -0.001
 0.002   0.000   0.009  -0.019  -0.004  -0.099
```

The strain xx was repeated from a mesh of 7×6×2, which returned these values of ε∞ for its two senses:

```
3.885254 3.183776 2.969527 -0.021377 -0.028353 0.017383
3.798535 3.174748 2.983128 -0.021150 -0.023820 0.016419
```

Its largest entry is p₃₂ = 0.217. The tests of the frequencies move the ions' part by up to 0.1459, and an error of 1% in every Raman tensor, half of the largest change that the finer mesh made in a tensor's square, by up to 0.0020. That repeat moves its column by up to 0.0027. In quadrature, and rounded up, that is ±0.146. The cutoff and the size of the strains weren't tested.

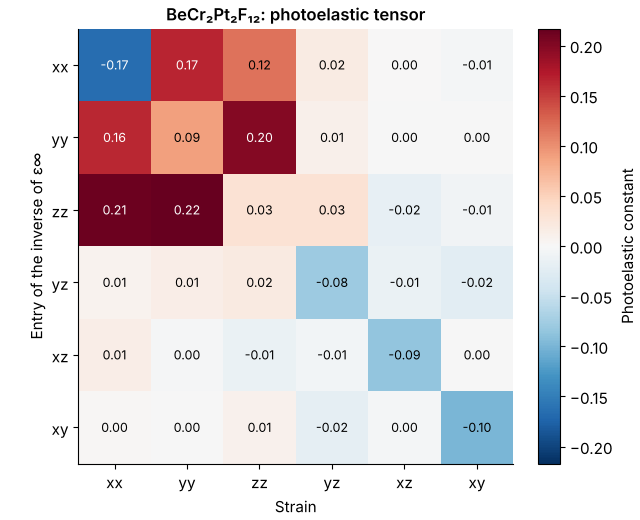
The photoelastic constants of polymorph S10 of BeCr2Pt2F12, with the atoms free: the change of each entry of the inverse of ε∞ for each strain.

The same stresses and forces give the elastic constants in GPa, with the atoms free:

```
119.9   55.8   57.2   -6.1    5.7    5.6
 55.8  110.7   44.9   -9.8   -2.1    5.8
 57.2   44.9  123.0  -16.2   16.9    7.4
 -6.1   -9.8  -16.2   23.1   12.3   -5.1
  5.7   -2.1   16.9   12.3   46.3   -2.1
  5.6    5.8    7.4   -5.1   -2.1   58.7
```

Their inverse gives the strains for a pressure of 1 GPa as -0.3415, -0.5465, -0.6774, -1.0720, 0.5539, 0.0985%. Through p, ε∞ then changes by 0.01956, 0.02551 and 0.02257 along x, y and z, and over 2n that is 0.00499, 0.00715 and 0.00654 in the index for each GPa.

Sound bends light in proportion to n⁶p²/ρv³. The density ρ is 5994 kg/m³, and the speed v of a compression along each axis, taken as √(C/ρ) with that axis's own constant, is 4473, 4297 and 4530 m/s. With the light's polarisation as rows and the sound's direction as columns, the figures in 10⁻¹⁵ s³/kg are:

```
2.88  3.25  1.43
1.59  0.54  2.28
2.21  2.61  0.04
```

That leaves out the coupling to shear waves along an axis of low symmetry.

The error bars are numerical, and rounded up. They leave out the functional's own error, which is usually the larger, and all effects of temperature.

```
Our DFT code, r²SCAN+rVV10+U with spin, the stress and forces of a strained cell: 34 atoms (P1 at rest), 8×7×2 k-points, 500 eV, 45 s (median of 12 runs) on one NVIDIA GB200 GPU
Our DFT code, HSE06 with spin, ε∞ of a strained cell: 34 atoms (P1 at rest), 5×4×1 k-points, 500 eV, 3.3 min (median of 12 runs) on one NVIDIA GB200 GPU
Our DFT code, HSE06 with spin, ε∞ of a strained cell, from a finer mesh: 34 atoms (P1 at rest), 7×6×2 k-points, 500 eV, 11.3 min (median of 2 runs) on one NVIDIA GB200 GPU
```
